# The orderings of KRb3Ca6Au2F18 on framework F3

The nominal charges in KRb3Ca6Au2F18 are K +1, Rb +1, Ca +2, Au +1 and F -1. This lists ways in which its elements can be arranged on one framework, each relaxed, atoms and cell together. These energies come from a learned interatomic potential, not from DFT, and are for static structures at zero pressure.

Framework F3 was taken from state S77. In its cell of 60 atoms, K, Rb and Au share sites, which gives 13860 arrangements. With the shared sites taken as alike it has space group P1, and 1 symmetry operations map the cell on itself. 861 distinct ones were relaxed. A lattice cluster expansion proposed most of them, by importance sampling, but every energy is the potential's own. In 487 the atoms left the framework as they relaxed.

The mean cell, in Å and degrees: a 3.576, b 12.172, c 22.410, α 90.5, β 89.9, γ 90.3
Its other atoms, in fractional coordinates:
Ca 0.713 0.772 0.700
Ca 0.222 0.021 0.772
Ca 0.222 0.496 0.781
Ca 0.724 0.253 0.860
Ca 0.241 0.295 0.527
Ca 0.727 0.270 0.692
Ca 0.760 0.774 0.199
Ca 0.247 0.045 0.279
Ca 0.258 0.516 0.269
Ca 0.750 0.285 0.360
Ca 0.239 0.252 0.027
Ca 0.747 0.266 0.192
F 0.244 0.478 0.529
F 0.239 0.108 0.527
F 0.227 0.398 0.688
F 0.221 0.140 0.870
F 0.704 0.964 0.834
F 0.227 0.163 0.678
F 0.738 0.255 0.964
F 0.214 0.595 0.864
F 0.722 0.961 0.710
F 0.210 0.680 0.656
F 0.723 0.379 0.780
F 0.214 0.815 0.760
F 0.720 0.602 0.752
F 0.250 0.815 0.945
F 0.671 0.846 0.606
F 0.725 0.158 0.773
F 0.739 0.297 0.590
F 0.225 0.369 0.872
F 0.267 0.437 0.027
F 0.228 0.068 0.030
F 0.248 0.374 0.182
F 0.247 0.170 0.365
F 0.253 0.946 0.364
F 0.247 0.140 0.186
F 0.743 0.295 0.464
F 0.767 0.583 0.327
F 0.749 0.938 0.256
F 0.268 0.875 0.162
F 0.749 0.384 0.273
F 0.258 0.719 0.255
F 0.755 0.575 0.200
F 0.398 0.739 0.450
F 0.784 0.717 0.102
F 0.748 0.162 0.277
F 0.742 0.247 0.090
F 0.253 0.402 0.370
The shared sites:
1 0.675 0.008 0.940
2 0.342 0.766 0.531
3 0.744 0.509 0.943
4 0.724 0.758 0.857
5 0.925 0.013 0.599
6 0.734 0.530 0.618
7 0.403 0.013 0.446
8 0.081 0.779 0.029
9 0.777 0.535 0.439
10 0.832 0.777 0.354
11 0.740 0.011 0.114
12 0.729 0.506 0.107

Each line gives the elements on the shared sites in that order, the space group before relaxing if it isn't P1, the number of arrangements that symmetry makes the same as this one, the relaxed volume in Å³/atom, and the energy in meV per atom above the lowest state of KRb3Ca6Au2F18 that the search found. These are the 100 lowest of the 861, in no order.

K Au Rb K Rb Rb Au Au Rb Rb Rb Au, ×1, 16.14, +7.9
Au Au Rb K Rb Rb Au Au Rb Rb Rb K, ×1, 16.22, +7.9
Rb Au K Rb K Au Au Au Rb Rb Rb Rb, ×1, 16.23, +8.0
K Au Rb Rb Rb Au Au Au K Rb Rb Rb, ×1, 16.24, +8.3
K Au Au Rb Rb Rb Au Au Rb Rb Rb K, ×1, 16.23, +7.6
Au Au Rb Rb Rb Rb Au Au Rb K Rb K, ×1, 16.22, +8.3
Au Au Rb Rb K Rb Au Au K Rb Rb Rb, ×1, 16.21, +8.1
K Au Rb Rb Rb Rb Au Au Rb K Rb Au, ×1, 16.13, +8.1
Rb Au K Rb K Rb Au Au Rb Rb Au Rb, ×1, 16.22, +8.1
Rb Au Rb K Rb Rb Au Au K Rb Rb Au, ×1, 16.12, +8.2
Rb Au Au K K Rb Au Au Rb Rb Rb Rb, ×1, 16.20, +7.0
Rb Au Rb K Rb Rb Au Au Rb K Au Rb, ×1, 16.15, +7.7
Rb Au Rb K Rb Au Au Au Rb Rb K Rb, ×1, 16.22, +8.4
Rb Au Au Rb K Rb Au Au Rb Rb K Rb, ×1, 16.25, +7.8
Rb Au Au Rb Rb K Au Au Rb Rb Rb K, ×1, 16.22, +8.3
Rb Au Au Rb Rb Rb Au Au K Rb Rb K, ×1, 16.23, +8.0
Rb Au Rb K Rb Au Au Au Rb K Rb Rb, ×1, 16.18, +6.8
Rb Au Rb Au Rb K Au Au K Rb Rb Rb, ×1, 16.18, +8.4
Rb Au Au Rb K Rb Au Au Rb K Rb Rb, ×1, 16.21, +6.7
Rb Au Rb Au Rb Rb Au Au Rb K K Rb, ×1, 16.14, +8.0
Rb Au Rb Rb Rb Rb Au Au K K Rb Au, ×1, 16.11, +8.3
Rb Au Rb Rb Rb Au Au Au Rb K K Rb, ×1, 16.21, +8.1
Rb Au Au Rb Rb Au Rb Au Rb K Rb K, ×1, 16.12, +8.3, left the framework
Rb Au Rb Rb K Rb Au Au Rb K Rb Au, ×1, 16.11, +7.3
Rb Au Rb K Rb Au Au Au Rb Rb Rb K, ×1, 16.20, +6.9
Rb Au Au Rb K Rb Au Au Rb Rb Rb K, ×1, 16.23, +7.2
Rb Au Rb Au K K Au Au Rb Rb Rb Rb, ×1, 16.14, +7.3
Rb Au Au Rb Rb Rb Au Au K K Rb Rb, ×1, 16.21, +7.6
Rb Au Rb Rb Rb Rb Au Au Rb K Au K, ×1, 16.16, +8.5
Rb Au Rb Rb Rb Au Au Au Rb Rb K K, ×1, 16.23, +8.1
Rb Au Rb Rb K Rb Au Au K Rb Au Rb, ×1, 16.17, +8.2
Rb Au Au K Rb K Au Au Rb Rb Rb Rb, ×1, 16.20, +8.0
K Au K Rb Rb Au Au Au Rb Rb Rb Rb, ×1, 16.25, +8.4
Rb Au Rb Rb K Au Au Au K Rb Rb Rb, ×1, 16.21, +7.6
Rb Au Au K Rb Rb Au Au K Rb Rb Rb, ×1, 16.21, +7.6
Rb Au Rb Rb Rb Au Au Au Rb K Rb K, ×1, 16.19, +6.5
Rb Au Rb Rb K K Au Au Rb Rb Au Rb, ×1, 16.17, +8.3
Rb Au Rb K K Rb Au Au Rb Rb Rb Au, ×1, 16.11, +7.1
Rb Au Rb Au K Rb Au Au K Rb Rb Rb, ×1, 16.17, +7.9
Rb Au Au Rb Rb K Au Au Rb K Rb Rb, ×1, 16.20, +7.8
Rb Au Rb Au Rb Rb Au Au Rb K Rb K, ×1, 16.17, +7.7
Rb Au Rb K Rb Rb Au Au Rb Rb Au K, ×1, 16.16, +8.4
Rb Au Au Rb Rb Rb Au Au K Rb K Rb, ×1, 16.24, +8.5
K Au Au Rb Rb Rb Au Au Rb K Rb Rb, ×1, 16.21, +7.2
K Au Au K Rb Rb Au Au Rb Rb Rb Rb, ×1, 16.23, +7.6
K Au Rb Rb K Au Au Au Rb Rb Rb Rb, ×1, 16.21, +8.3
Rb Au Au K Rb Rb Rb Au Rb Au K Rb, ×1, 16.18, +8.4, left the framework
Au Au Rb K Rb Rb Au Au Rb K Rb Rb, ×1, 16.20, +8.1
K Au Rb Au K Rb Au Au Rb Rb Rb Rb, ×1, 16.16, +8.0
K Au Au Rb Rb Rb Au Au Rb Rb K Rb, ×1, 16.24, +8.4
Rb Au Au Rb Au Rb Rb Au Rb K Rb K, ×1, 16.12, +7.5, left the framework
Rb Au Rb Rb K Rb Au Au Rb Rb Au K, ×1, 16.18, +8.4
Rb Au Au Rb Rb Rb Au Au Rb K Rb K, ×1, 16.20, +7.7
Rb Au Au Rb K Rb Au Au K Rb Rb Rb, ×1, 16.24, +7.1
Rb Au Rb Au Rb K Au Au Rb K Rb Rb, ×1, 16.18, +8.4
Rb Au Rb K Rb Au Au Au K Rb Rb Rb, ×1, 16.21, +7.4
Rb Au Rb K Rb Rb Au Au K Rb Au Rb, ×1, 16.17, +8.5
Rb Au Au Rb K K Au Au Rb Rb Rb Rb, ×1, 16.23, +7.9
Rb Au Rb Au Rb Rb Au Au K K Rb Rb, ×1, 16.13, +7.0
K Au Au Rb Rb Rb Rb Au Rb Au Rb K, ×1, 16.17, +8.1, left the framework
Rb Au Rb Au K Rb Au Au Rb Rb Rb K, ×1, 16.16, +6.8
Rb Au Rb K Rb Rb Au Au Rb K Rb Au, ×1, 16.10, +7.2
Rb Au Rb Rb Rb Au Au Au K K Rb Rb, ×1, 16.20, +7.3
Rb Au Au K Rb Rb Au Au Rb Rb Rb K, ×1, 16.22, +7.7
Rb Au Rb Rb K Au Au Au Rb Rb Rb K, ×1, 16.20, +7.0
K Au Au Rb Rb Au Rb Au Rb Rb Rb K, ×1, 16.16, +8.4, left the framework
K Au Rb K Rb Au Au Au Rb Rb Rb Rb, ×1, 16.21, +8.2
K Au Au Rb K Rb Au Au Rb Rb Rb Rb, ×1, 16.24, +6.8
Au Au Rb Rb Rb Rb Au Au K Rb Rb K, ×1, 16.24, +8.4
Au Au Rb Rb K Rb Au Au Rb K Rb Rb, ×1, 16.20, +7.8
K Au Rb Au Rb Rb Au Au Rb K Rb Rb, ×1, 16.15, +8.1
Au Au Rb K K Rb Au Au Rb Rb Rb Rb, ×1, 16.19, +7.9
Rb Au K Rb Rb Au Au Au Rb Rb Rb K, ×1, 16.24, +7.9
K Au Rb Rb Rb Au Au Au Rb K Rb Rb, ×1, 16.20, +7.9
K Au Au Rb Rb K Au Au Rb Rb Rb Rb, ×1, 16.23, +7.9
Rb Au K K Rb Rb Au Au Rb Rb Au Rb, ×1, 16.19, +8.5
K Au Rb Rb Rb Au Au Au Rb Rb Rb K, ×1, 16.22, +7.6
Rb Au K Rb Rb Au Au Au Rb K Rb Rb, ×1, 16.21, +7.5
Au Au Rb K Rb Rb Au Au K Rb Rb Rb, ×1, 16.23, +8.4
Rb Au K Rb Rb Rb Au Au Rb K Au Rb, ×1, 16.19, +8.2
Au Au Rb Rb K Rb Au Au Rb Rb Rb K, ×1, 16.21, +8.0
K Au Rb Rb K Rb Au Au Rb Rb Rb Au, ×1, 16.14, +7.8
Rb Au K K Rb Au Au Au Rb Rb Rb Rb, ×1, 16.22, +8.1
K Au Au Rb Rb Rb Au Au K Rb Rb Rb, ×1, 16.24, +7.5
Rb Au Au K Au Rb Rb Au Rb K Rb Rb, ×1, 16.10, +7.2, left the framework
Rb Au Au Rb Rb K Au Au K Rb Rb Rb, ×1, 16.23, +8.4
Rb Au Rb Au K Rb Au Au Rb K Rb Rb, ×1, 16.13, +6.1
Rb Au Rb Au Rb Rb Au Au K Rb Rb K, ×1, 16.15, +7.7
Rb Au Rb K K Rb Au Au Rb Rb Au Rb, ×1, 16.18, +7.7
Rb Au Au Rb Rb Rb Au Au Rb K K Rb, ×1, 16.22, +8.2
Rb Au Rb Rb K K Au Au Rb Rb Rb Au, ×1, 16.14, +8.3
Rb Au Au K Rb Rb Au Au Rb K Rb Rb, ×1, 16.18, +7.3
Rb Au Rb Rb K Au Au Au Rb K Rb Rb, ×1, 16.18, +7.0
Rb Au Rb Rb Rb Au Au Au K Rb Rb K, ×1, 16.23, +7.1
Rb Au Au K Rb Rb Au Au Rb Rb K Rb, ×1, 16.23, +8.4
Rb Au Rb Rb K Rb Au Au Rb K Au Rb, ×1, 16.18, +7.8
Rb Au Rb Rb K Rb Au Au K Rb Rb Au, ×1, 16.12, +8.1
Rb Au Rb Au K Rb Au Au Rb Rb K Rb, ×1, 16.15, +7.9
Rb Au Rb Au Rb K Au Au Rb Rb Rb K, ×1, 16.16, +7.9
Rb Au Rb K K Au Au Au Rb Rb Rb Rb, ×1, 16.19, +7.4

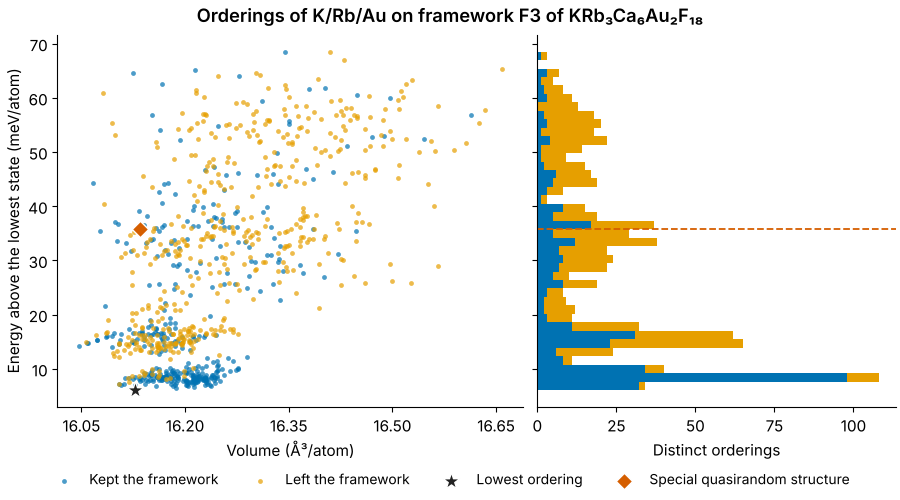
A sample of 861 orderings of K/Rb/Au in the 60-atom cell of framework F3, weighted towards low energies, lies from +6.1 to +68.5 meV/atom once relaxed. The special quasirandom structure lies at +35.8. In 487 the atoms left the framework.
